# Local structure and the atoms' vibrations: Os5Pd3, polymorph S2

Os5Pd3 is treated as an alloy, with no charges.

The phonons here are calculated in the learned interatomic potential that was used for the structure search.

Total scattering and X-ray absorption fine structure see distances between atoms, blurred by vibration. Neighbours tend to move together, so the blur is less than their separate motions would give. For two atoms joined by the unit vector d, the mean square relative displacement is σ² = d·U₁·d + d·U₂·d − 2⟨(d·u₁)(d·u₂)⟩, where U is an atom's own mean square displacement and the last term is summed over all the phonons with their phases.

## Polymorph S2

The phonons are the learned potential's, from a supercell of 3168 atoms and a mesh of 24×24×2 wave vectors. Distances are those of its static structure, with no thermal expansion.

### Near contacts

Each row is a set of contacts that symmetry makes equal, in the first shell of its two elements. Two elements are listed if their shortest distance is within 1.25 times the larger of their nearest-neighbour distances. A shell ends at the widest gap in their distances that begins within 1.35 times the shortest. σ² is in Å². The last column is the share of the two atoms' separate motion at 300 K that their moving together removes.

| Pair | Length (Å) | In the primitive cell | σ² at 20 K | σ² at 100 K | σ² at 200 K | σ² at 300 K | σ² at 450 K | σ² at 600 K | Correlation |
| --- | --- | --- | --- | --- | --- | --- | --- | --- | --- |
| Pd–Pd | 2.734 | 3 | 0.0019 | 0.0024 | 0.0039 | 0.0055 | 0.0081 | 0.0107 | 41% |
| Pd–Pd | 2.734 | 3 | 0.0018 | 0.0022 | 0.0033 | 0.0047 | 0.0069 | 0.0090 | 37% |
| Pd–Pd | 2.734 | 3 | 0.0019 | 0.0024 | 0.0038 | 0.0054 | 0.0078 | 0.0104 | 40% |
| Pd–Pd | 2.734 | 3 | 0.0019 | 0.0025 | 0.0039 | 0.0056 | 0.0081 | 0.0108 | 41% |
| Pd–Pd | 2.734 | 3 | 0.0019 | 0.0025 | 0.0040 | 0.0056 | 0.0083 | 0.0109 | 40% |
| Pd–Pd | 2.734 | 3 | 0.0017 | 0.0021 | 0.0032 | 0.0046 | 0.0066 | 0.0087 | 37% |
| Pd–Pd | 2.754 | 3 | 0.0020 | 0.0025 | 0.0041 | 0.0058 | 0.0084 | 0.0112 | 37% |
| Pd–Pd | 2.759 | 3 | 0.0020 | 0.0025 | 0.0040 | 0.0057 | 0.0083 | 0.0110 | 36% |
| Pd–Pd | 2.765 | 3 | 0.0019 | 0.0024 | 0.0038 | 0.0053 | 0.0078 | 0.0103 | 30% |
| Pd–Pd | 2.765 | 3 | 0.0020 | 0.0026 | 0.0041 | 0.0059 | 0.0087 | 0.0115 | 35% |
| Pd–Pd | 2.771 | 3 | 0.0019 | 0.0024 | 0.0039 | 0.0055 | 0.0081 | 0.0107 | 30% |
| Pd–Os | 2.722 | 3 | 0.0014 | 0.0018 | 0.0027 | 0.0039 | 0.0057 | 0.0075 | 31% |
| Pd–Os | 2.750 | 3 | 0.0015 | 0.0019 | 0.0030 | 0.0042 | 0.0062 | 0.0081 | 27% |
| Os–Os | 2.634 | 3 | 0.0010 | 0.0011 | 0.0017 | 0.0024 | 0.0035 | 0.0045 | 42% |
| Os–Os | 2.642 | 3 | 0.0010 | 0.0012 | 0.0018 | 0.0026 | 0.0038 | 0.0050 | 39% |
| Os–Os | 2.671 | 3 | 0.0010 | 0.0011 | 0.0017 | 0.0024 | 0.0034 | 0.0045 | 34% |
| Os–Os | 2.672 | 3 | 0.0010 | 0.0011 | 0.0017 | 0.0024 | 0.0035 | 0.0046 | 34% |
| Os–Os | 2.672 | 3 | 0.0010 | 0.0011 | 0.0017 | 0.0024 | 0.0035 | 0.0045 | 36% |
| Os–Os | 2.673 | 3 | 0.0010 | 0.0011 | 0.0017 | 0.0024 | 0.0035 | 0.0046 | 34% |
| Os–Os | 2.677 | 3 | 0.0010 | 0.0011 | 0.0017 | 0.0024 | 0.0035 | 0.0046 | 36% |
| Os–Os | 2.686 | 3 | 0.0010 | 0.0012 | 0.0018 | 0.0025 | 0.0036 | 0.0048 | 33% |
| Os–Os | 2.686 | 3 | 0.0010 | 0.0012 | 0.0018 | 0.0025 | 0.0036 | 0.0048 | 33% |
| Os–Os | 2.734 | 3 | 0.0010 | 0.0012 | 0.0019 | 0.0027 | 0.0039 | 0.0051 | 23% |
| Os–Os | 2.734 | 3 | 0.0010 | 0.0012 | 0.0018 | 0.0026 | 0.0038 | 0.0050 | 26% |
| Os–Os | 2.734 | 3 | 0.0010 | 0.0013 | 0.0020 | 0.0028 | 0.0041 | 0.0054 | 23% |
| Os–Os | 2.734 | 3 | 0.0010 | 0.0012 | 0.0019 | 0.0027 | 0.0039 | 0.0052 | 23% |
| Os–Os | 2.734 | 3 | 0.0010 | 0.0012 | 0.0018 | 0.0026 | 0.0037 | 0.0049 | 26% |
| Os–Os | 2.734 | 3 | 0.0010 | 0.0012 | 0.0019 | 0.0027 | 0.0039 | 0.0051 | 23% |
| Os–Os | 2.734 | 3 | 0.0010 | 0.0012 | 0.0019 | 0.0027 | 0.0040 | 0.0052 | 23% |
| Os–Os | 2.734 | 3 | 0.0010 | 0.0013 | 0.0020 | 0.0028 | 0.0041 | 0.0054 | 23% |
| Os–Os | 2.734 | 3 | 0.0013 | 0.0017 | 0.0028 | 0.0041 | 0.0060 | 0.0080 | 20% |
| Os–Os | 2.734 | 3 | 0.0012 | 0.0015 | 0.0024 | 0.0035 | 0.0051 | 0.0068 | 22% |

Where a shell is narrow, a measurement sees its thermal σ² and the static variance of its lengths added together. By kind, and split at any gap of over 0.2 Å, these are:

| Pair | Contacts in the primitive cell | Mean length (Å) | Static variance (Å²) | Thermal σ² at 20 K (Å²) | At 300 K | Range of lengths (Å) | Range of σ² at 300 K |
| --- | --- | --- | --- | --- | --- | --- | --- |
| Pd–Pd | 33 | 2.747 | 0.0002 | 0.0019 | 0.0054 | 2.734 to 2.771 | 0.0046 to 0.0059 |
| Pd–Os | 6 | 2.736 | 0.0002 | 0.0015 | 0.0040 | 2.722 to 2.750 | 0.0039 to 0.0042 |
| Os–Os | 57 | 2.703 | 0.0012 | 0.0010 | 0.0027 | 2.634 to 2.734 | 0.0024 to 0.0041 |

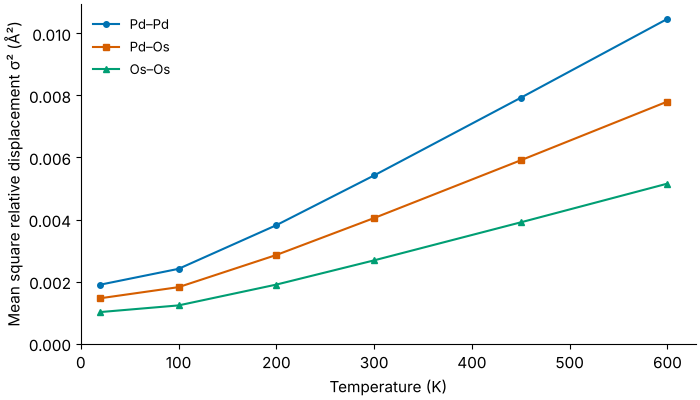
The mean σ² of each kind of near contact in S2. A stiff bond has a small value that rises slowly.

### Pair distribution

Every pair within 13.5 Å adds a Gaussian of variance σ² at its distance. With ρᵢⱼ(r) the pairs of two elements per Å and per atom, each counted from both of its atoms, ρ the atoms per Å³ and w an element's weight, G(r) = Σ wᵢ·wⱼ·ρᵢⱼ(r)/(⟨w⟩²·r) − 4πr·ρ. Here ρ = 1/14.230. For X-rays w is taken as the atomic number, and for neutrons it is the natural element's scattering length in pymatgen's table. At 300 K, in 1/Å²:

| r (Å) | X-rays | neutrons |
| --- | --- | --- |
| 1.20 | −1.06 | −1.06 |
| 1.30 | −1.15 | −1.15 |
| 1.40 | −1.24 | −1.24 |
| 1.50 | −1.32 | −1.32 |
| 1.60 | −1.41 | −1.41 |
| 1.70 | −1.50 | −1.50 |
| 1.80 | −1.59 | −1.59 |
| 1.90 | −1.68 | −1.68 |
| 2.00 | −1.77 | −1.77 |
| 2.10 | −1.85 | −1.85 |
| 2.20 | −1.94 | −1.94 |
| 2.30 | −2.03 | −2.03 |
| 2.40 | −2.12 | −2.12 |
| 2.50 | −2.09 | −2.09 |
| 2.60 | 4.91 | 5.14 |
| 2.70 | 24.86 | 25.47 |
| 2.80 | 8.36 | 8.27 |
| 2.90 | −1.89 | −1.95 |
| 3.00 | −2.63 | −2.64 |
| 3.10 | −2.74 | −2.74 |
| 3.20 | −2.83 | −2.83 |
| 3.30 | −2.91 | −2.91 |
| 3.40 | −3.00 | −3.00 |
| 3.50 | −3.09 | −3.09 |
| 3.60 | −3.16 | −3.17 |
| 3.70 | −2.14 | −2.11 |
| 3.80 | 5.96 | 6.23 |
| 3.90 | 1.59 | 1.57 |
| 4.00 | −2.85 | −2.91 |
| 4.10 | −3.55 | −3.56 |
| 4.20 | −3.27 | −3.25 |
| 4.30 | −1.62 | −1.52 |
| 4.40 | −3.08 | −3.05 |
| 4.50 | −3.76 | −3.78 |
| 4.60 | 0.95 | 1.00 |
| 4.70 | 21.09 | 21.61 |
| 4.80 | 7.06 | 6.93 |
| 4.90 | −3.03 | −3.14 |
| 5.00 | −1.84 | −1.74 |
| 5.10 | 6.99 | 7.48 |
| 5.20 | −1.06 | −0.95 |
| 5.30 | −3.90 | −3.96 |
| 5.40 | 0.08 | 0.07 |
| 5.50 | 2.98 | 3.05 |
| 5.60 | −3.68 | −3.75 |
| 5.70 | −4.94 | −4.95 |
| 5.80 | −5.11 | −5.12 |
| 5.90 | −4.97 | −4.98 |
| 6.00 | 0.02 | 0.06 |
| 6.10 | 9.21 | 9.35 |
| 6.20 | −0.93 | −1.13 |
| 6.30 | −2.87 | −2.85 |
| 6.40 | 3.61 | 3.99 |
| 6.50 | −2.66 | −2.58 |
| 6.60 | −0.34 | −0.22 |
| 6.70 | 3.32 | 3.51 |
| 6.80 | −3.93 | −3.98 |
| 6.90 | −0.85 | −0.69 |
| 7.00 | 1.57 | 1.82 |
| 7.10 | −0.51 | −0.54 |
| 7.20 | 20.40 | 20.85 |
| 7.30 | 7.85 | 7.75 |
| 7.40 | −4.40 | −4.57 |
| 7.50 | −6.10 | −6.14 |
| 7.60 | −4.72 | −4.68 |
| 7.70 | 1.18 | 1.38 |
| 7.80 | −3.45 | −3.47 |
| 7.90 | −6.01 | −6.07 |
| 8.00 | −6.22 | −6.28 |

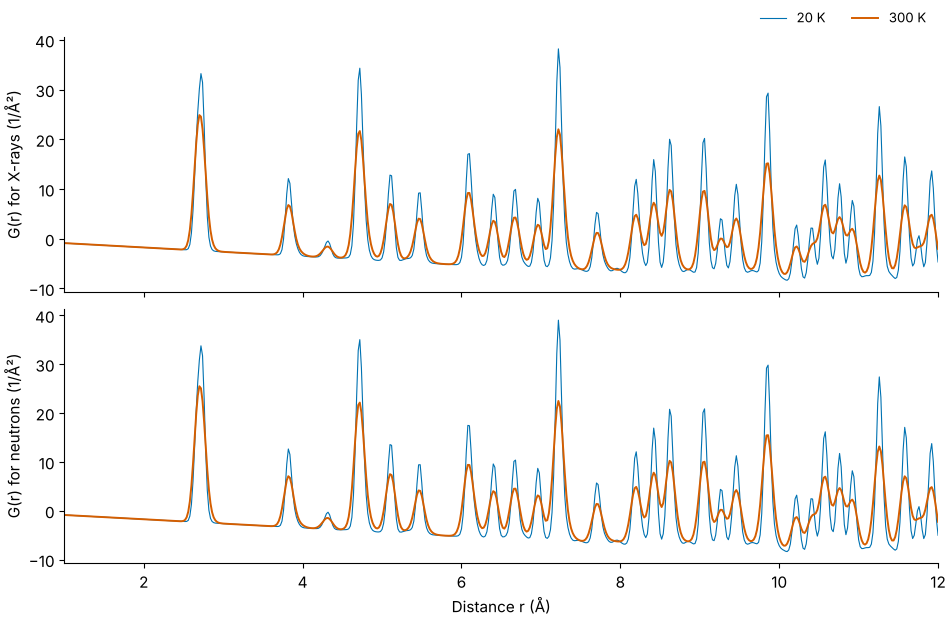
The reduced pair distribution function of S2 at 20 and 300 K, weighted for X-rays and for neutrons. The peaks' widths come from harmonic vibration alone, with no instrument's blur.

### Kinetic energies and isotopes

An atom's kinetic energy K is half of its share of every mode's energy, and its mean force constant is its mass times its mean square angular frequency. K exceeds the classical 3kT/2 by an amount that, when hot, goes as the force constant over the mass, so among one element's sites the stiffest draws the heavy isotopes most. Modes too soft to count elsewhere are given their classical energy here. For a nominal isotope one unit heavier than the element's mean mass m, whether or not it has one, ln β = (K/kT − 3/2)/(m + 1), to first order in the mass. For the first site below at 300 K that is (40.637/25.852 − 1.5)/(106.42 + 1) = 0.67×10⁻³. Between two phases at equilibrium the difference of their 1000 ln β is the vibrational part of the fractionation, per thousand. In the heaviest elements the nucleus's size matters more.

| Element | Atoms | Nearest neighbour (Å) | K at 20 K (meV) | K at 300 K | K at 600 K | Force constant (N/m) | 1000 ln β at 300 K | At 600 K |
| --- | --- | --- | --- | --- | --- | --- | --- | --- |
| Pd | 1 | 2.734 | 14.166 | 40.637 | 78.494 | 159 | 0.67 | 0.17 |
| Pd | 1 | 2.734 | 15.396 | 40.924 | 78.640 | 184 | 0.77 | 0.20 |
| Pd | 1 | 2.734 | 14.268 | 40.652 | 78.502 | 160 | 0.67 | 0.17 |
| Pd | 1 | 2.734 | 14.113 | 40.623 | 78.487 | 158 | 0.66 | 0.17 |
| Pd | 1 | 2.734 | 13.912 | 40.565 | 78.458 | 153 | 0.64 | 0.16 |
| Pd | 1 | 2.722 | 15.607 | 40.989 | 78.673 | 189 | 0.80 | 0.20 |
| Os | 1 | 2.671 | 15.842 | 41.001 | 78.679 | 340 | 0.45 | 0.11 |
| Os | 1 | 2.634 | 16.193 | 41.115 | 78.737 | 357 | 0.47 | 0.12 |
| Os | 1 | 2.677 | 15.472 | 40.898 | 78.626 | 324 | 0.43 | 0.11 |
| Os | 1 | 2.672 | 15.659 | 40.948 | 78.651 | 331 | 0.44 | 0.11 |
| Os | 1 | 2.642 | 16.194 | 41.108 | 78.733 | 356 | 0.47 | 0.12 |
| Os | 1 | 2.671 | 15.822 | 40.995 | 78.676 | 339 | 0.45 | 0.11 |
| Os | 1 | 2.673 | 15.606 | 40.933 | 78.644 | 329 | 0.44 | 0.11 |
| Os | 1 | 2.672 | 15.537 | 40.918 | 78.636 | 327 | 0.43 | 0.11 |
| Os | 1 | 2.642 | 13.210 | 40.342 | 78.344 | 238 | 0.32 | 0.08 |
| Os | 1 | 2.634 | 14.267 | 40.609 | 78.479 | 279 | 0.37 | 0.09 |

## Limits

The motion is harmonic, so the peaks are symmetric. These values have no error bar of their own.
